# Thermoelectric transport: LiPa2Cr6CuO24, polymorph S134

The bands are VASP's, in r²SCAN, with a Hubbard U where the polymorph has one.

The nominal charges in LiPa2Cr6CuO24 are Li +1, Pa +5, Cr +6, Cu +1 and O -2.

## Thermoelectric transport in LiPa2Cr6CuO24 (S134)

The values are those of state S134, which stands for the polymorph. The bands, and any rates of scattering, are those of the calculation of the carriers.

### From the bands alone

The Seebeck coefficient S is the mean entropy that a carrier takes with it, over its charge. It depends on how the time between collisions changes with energy, and not on its size, so with few carriers, all of one kind, the bands nearly settle it. Rigid bands are filled to each doping. Two simple models show how much it hangs on the scattering: one time for all carriers, and a rate in proportion to the density of states, as sound waves give. σ/τ is the conductivity for each second of that one time. A mean S is tr(σS)/tr σ, in which each direction counts by its conductivity, so off-diagonal terms can put it outside the three entries shown. The second model's rate can turn the sign of S, which is that model's doing and no prediction. Where heat excites about as many carriers as the doping gives, electrons and holes cancel in S, which then hangs on the gap and on the ratio of their times.

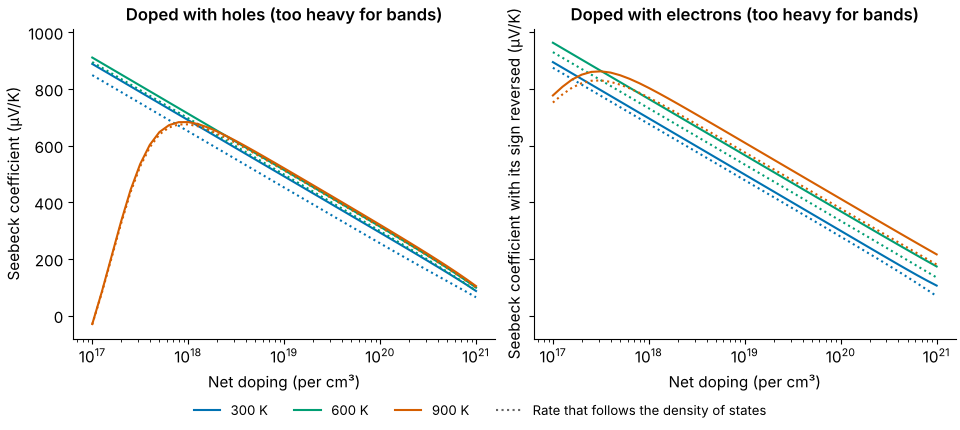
The Seebeck coefficient of LiPa2Cr6CuO24 (S134) from its bands alone, for grains side by side. Solid lines give every carrier the same time between collisions, and dotted ones a rate of scattering in proportion to the density of states. Where the carriers are too heavy for bands, the values are only formal.

With holes, which are too heavy for band transport, so that these are formal values, BoltzTraP2's sums give the following, with S in μV/K:

| T (K) | Net doping per cm³ | Fermi level into the band (eV) | S xx | S yy | S zz | Mean S | Mean S in the second model | σ/τ (S/(m s)) |
| --- | --- | --- | --- | --- | --- | --- | --- | --- |
| 300 | 10¹⁷ | −0.224 | +911 | +856 | +865 | +888 | +848 | 1.74×10¹⁴ |
| 300 | 3×10¹⁷ | −0.195 | +816 | +762 | +770 | +793 | +754 | 5.21×10¹⁴ |
| 300 | 10¹⁸ | −0.164 | +712 | +658 | +667 | +689 | +650 | 1.73×10¹⁵ |
| 300 | 3×10¹⁸ | −0.136 | +617 | +563 | +572 | +595 | +555 | 5.20×10¹⁵ |
| 300 | 10¹⁹ | −0.105 | +514 | +459 | +468 | +491 | +452 | 1.73×10¹⁶ |
| 300 | 3×10¹⁹ | −0.076 | +419 | +364 | +373 | +396 | +357 | 5.15×10¹⁶ |
| 300 | 10²⁰ | −0.044 | +314 | +260 | +269 | +292 | +255 | 1.67×10¹⁷ |
| 300 | 3×10²⁰ | −0.013 | +218 | +163 | +174 | +197 | +163 | 4.66×10¹⁷ |
| 300 | 10²¹ | +0.028 | +103 | +49 | +65 | +87 | +64 | 1.21×10¹⁸ |
| 600 | 10¹⁷ | −0.493 | +920 | +889 | +899 | +910 | +895 | 9.06×10¹³ |
| 600 | 3×10¹⁷ | −0.436 | +826 | +795 | +804 | +816 | +800 | 2.72×10¹⁴ |
| 600 | 10¹⁸ | −0.374 | +722 | +691 | +700 | +712 | +696 | 9.06×10¹⁴ |
| 600 | 3×10¹⁸ | −0.317 | +627 | +596 | +606 | +617 | +601 | 2.72×10¹⁵ |
| 600 | 10¹⁹ | −0.255 | +523 | +492 | +502 | +513 | +498 | 9.04×10¹⁵ |
| 600 | 3×10¹⁹ | −0.198 | +428 | +397 | +407 | +418 | +403 | 2.70×10¹⁶ |
| 600 | 10²⁰ | −0.134 | +323 | +292 | +302 | +314 | +298 | 8.81×10¹⁶ |
| 600 | 3×10²⁰ | −0.074 | +225 | +194 | +204 | +216 | +201 | 2.50×10¹⁷ |
| 600 | 10²¹ | 0.000 | +106 | +76 | +88 | +98 | +87 | 6.74×10¹⁷ |
| 900 | 10¹⁷ | −0.738 | −109 | −225 | +490 | −30 | −32 | 1.65×10¹⁴ |
| 900 | 3×10¹⁷ | −0.677 | +473 | +391 | +710 | +516 | +508 | 2.29×10¹⁴ |
| 900 | 10¹⁸ | −0.588 | +682 | +651 | +699 | +683 | +675 | 6.20×10¹⁴ |
| 900 | 3×10¹⁸ | −0.503 | +626 | +602 | +614 | +620 | +612 | 1.82×10¹⁵ |
| 900 | 10¹⁹ | −0.410 | +526 | +503 | +512 | +520 | +512 | 6.04×10¹⁵ |
| 900 | 3×10¹⁹ | −0.324 | +432 | +409 | +417 | +425 | +417 | 1.80×10¹⁶ |
| 900 | 10²⁰ | −0.229 | +327 | +304 | +312 | +320 | +313 | 5.90×10¹⁶ |
| 900 | 3×10²⁰ | −0.140 | +228 | +205 | +214 | +222 | +215 | 1.68×10¹⁷ |
| 900 | 10²¹ | −0.031 | +110 | +87 | +96 | +104 | +99 | 4.58×10¹⁷ |

With four different tenths of the k-points left out of the fit, the mean S at 300 K and 10¹⁹ holes per cm³ is +491.0, +491.1, +491.0 and +491.2.

With electrons, which are too heavy for band transport, so that these are formal values, BoltzTraP2's sums give the following, with S in μV/K:

| T (K) | Net doping per cm³ | Fermi level into the band (eV) | S xx | S yy | S zz | Mean S | Mean S in the second model | σ/τ (S/(m s)) |
| --- | --- | --- | --- | --- | --- | --- | --- | --- |
| 300 | 10¹⁷ | −0.224 | −891 | −1044 | −872 | −894 | −874 | 4.58×10¹⁴ |
| 300 | 3×10¹⁷ | −0.196 | −796 | −950 | −777 | −800 | −780 | 1.37×10¹⁵ |
| 300 | 10¹⁸ | −0.164 | −692 | −846 | −673 | −696 | −676 | 4.57×10¹⁵ |
| 300 | 3×10¹⁸ | −0.136 | −598 | −751 | −579 | −601 | −581 | 1.37×10¹⁶ |
| 300 | 10¹⁹ | −0.105 | −494 | −648 | −475 | −497 | −477 | 4.56×10¹⁶ |
| 300 | 3×10¹⁹ | −0.076 | −399 | −553 | −381 | −403 | −383 | 1.36×10¹⁷ |
| 300 | 10²⁰ | −0.044 | −294 | −449 | −279 | −299 | −278 | 4.46×10¹⁷ |
| 300 | 3×10²⁰ | −0.011 | −198 | −354 | −192 | −204 | −181 | 1.27×10¹⁸ |
| 300 | 10²¹ | +0.033 | −91 | −235 | −130 | −106 | −69 | 3.45×10¹⁸ |
| 600 | 10¹⁷ | −0.500 | −949 | −1036 | −1005 | −963 | −930 | 2.56×10¹⁴ |
| 600 | 3×10¹⁷ | −0.443 | −855 | −941 | −911 | −868 | −835 | 7.67×10¹⁴ |
| 600 | 10¹⁸ | −0.381 | −751 | −837 | −807 | −764 | −731 | 2.56×10¹⁵ |
| 600 | 3×10¹⁸ | −0.324 | −656 | −742 | −712 | −670 | −636 | 7.67×10¹⁵ |
| 600 | 10¹⁹ | −0.262 | −552 | −639 | −609 | −566 | −533 | 2.55×10¹⁶ |
| 600 | 3×10¹⁹ | −0.204 | −458 | −544 | −514 | −471 | −438 | 7.63×10¹⁶ |
| 600 | 10²⁰ | −0.141 | −354 | −439 | −412 | −368 | −334 | 2.51×10¹⁷ |
| 600 | 3×10²⁰ | −0.082 | −260 | −342 | −322 | −274 | −239 | 7.26×10¹⁷ |
| 600 | 10²¹ | −0.012 | −157 | −231 | −231 | −173 | −134 | 2.14×10¹⁸ |
| 900 | 10¹⁷ | −0.767 | −794 | −855 | −429 | −777 | −752 | 2.74×10¹⁴ |
| 900 | 3×10¹⁷ | −0.706 | −857 | −908 | −803 | −862 | −830 | 5.55×10¹⁴ |
| 900 | 10¹⁸ | −0.617 | −791 | −841 | −852 | −803 | −769 | 1.71×10¹⁵ |
| 900 | 3×10¹⁸ | −0.532 | −700 | −750 | −774 | −713 | −679 | 5.08×10¹⁵ |
| 900 | 10¹⁹ | −0.439 | −597 | −646 | −672 | −610 | −576 | 1.69×10¹⁶ |
| 900 | 3×10¹⁹ | −0.353 | −502 | −552 | −578 | −515 | −481 | 5.06×10¹⁶ |
| 900 | 10²⁰ | −0.259 | −399 | −447 | −475 | −412 | −377 | 1.67×10¹⁷ |
| 900 | 3×10²⁰ | −0.172 | −305 | −352 | −381 | −318 | −283 | 4.90×10¹⁷ |
| 900 | 10²¹ | −0.072 | −203 | −245 | −282 | −216 | −180 | 1.50×10¹⁸ |

With four different tenths of the k-points left out of the fit, the mean S at 300 K and 10¹⁹ electrons per cm³ is −497.2, −497.1, −497.5 and −497.3.

### Limits

The error bar on a Seebeck coefficient from the bands alone is its largest change when a tenth of the k-points is left out of the fit. That covers the sampling alone, and not the functional or the model. Spin–orbit coupling is left out of S134, though heavy elements make up much of a band edge in the run that relaxed the cell, so that side's mass is uncertain. No power factor is given for holes. The holes' conductivity mass is over 3 electron masses, so they would go only about an atomic spacing between collisions, and band transport doesn't describe them. No power factor is given for electrons. The electrons' conductivity mass is over 3 electron masses, so they would go only about an atomic spacing between collisions, and band transport doesn't describe them. The holes are so heavy that they may hop, and the Seebeck coefficient of a band then doesn't apply. The electrons are so heavy that they may hop, and the Seebeck coefficient of a band then doesn't apply. The bands are taken as rigid, and as they are at 0 K. Whether the crystal can be doped so far, or survives these temperatures, isn't decided here.
